# The orderings of Ce3Sc5Al8O24 on framework F2

The nominal charges in Ce3Sc5Al8O24 are Ce +3, Sc +3, Al +3 and O -2. This lists ways in which its elements can be arranged on one framework, each relaxed, atoms and cell together. These energies come from a learned interatomic potential, not from DFT, and are for static structures at zero pressure.

Framework F2 was taken from state S2. In its cell of 40 atoms, Sc and Ce share sites, which gives 56 arrangements. With the shared sites taken as alike it has space group Pnma, and 16 symmetry operations map the cell on itself. Symmetry leaves 5 distinct ones, and all were relaxed.

The mean cell, in Å and degrees: a 5.087, b 5.267, c 14.692, α 90.0, β 90.0, γ 89.9
Its other atoms, in fractional coordinates:
Al 0.000 0.001 0.625
Al 0.999 0.000 0.378
Al 0.000 0.000 0.126
Al 0.000 0.001 0.876
Al 0.501 0.502 0.625
Al 0.501 0.501 0.378
Al 0.500 0.500 0.126
Al 0.501 0.501 0.876
O 0.901 0.966 0.501
O 0.090 0.030 0.252
O 0.907 0.970 0.001
O 0.089 0.033 0.750
O 0.705 0.208 0.650
O 0.701 0.203 0.353
O 0.703 0.205 0.150
O 0.707 0.209 0.852
O 0.203 0.297 0.599
O 0.201 0.298 0.403
O 0.203 0.295 0.102
O 0.206 0.294 0.901
O 0.601 0.469 0.501
O 0.405 0.526 0.252
O 0.595 0.473 0.001
O 0.403 0.526 0.750
O 0.300 0.798 0.600
O 0.299 0.798 0.403
O 0.297 0.795 0.102
O 0.297 0.795 0.901
O 0.801 0.704 0.651
O 0.800 0.702 0.352
O 0.798 0.703 0.151
O 0.799 0.705 0.851
The shared sites:
1 0.986 0.446 0.252
2 0.014 0.553 0.001
3 0.985 0.446 0.751
4 0.514 0.947 0.252
5 0.486 0.054 0.001
6 0.014 0.557 0.501
7 0.485 0.058 0.501
8 0.514 0.950 0.751

Each line gives the elements on the shared sites in that order, the space group before relaxing if it isn't P1, the number of arrangements that symmetry makes the same as this one, the relaxed volume in Å³/atom, and the energy in meV per atom above the lowest state of Ce3Sc5Al8O24 that the search found. 

Ce Ce Sc Sc Sc Ce Sc Sc, Pm, ×8, 9.86, +34.6
Ce Sc Sc Sc Ce Sc Ce Sc, Pm, ×8, 9.84, +28.1
Sc Sc Sc Sc Sc Ce Ce Ce, ×16, 9.81, +17.4
Ce Ce Sc Sc Sc Sc Ce Sc, ×16, 9.85, +30.7
Sc Ce Sc Sc Ce Sc Ce Sc, Pm, ×8, 9.84, +28.1

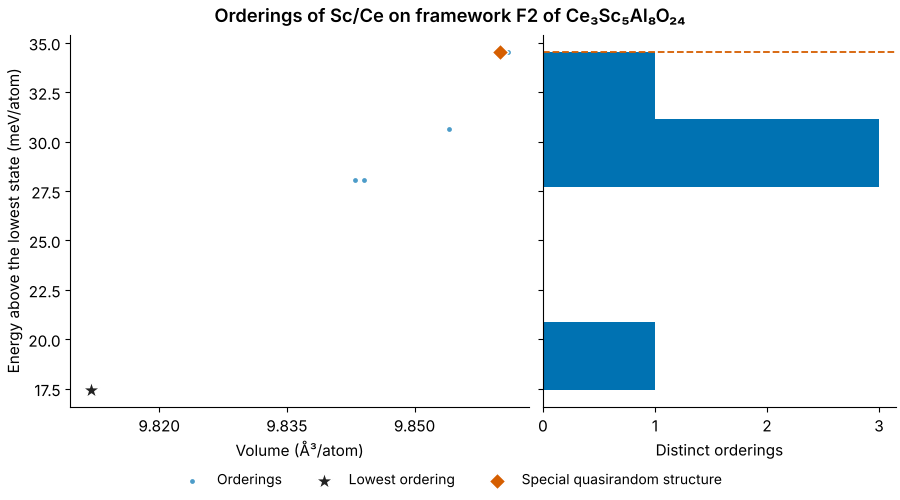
The 5 distinct orderings of Sc/Ce in the 40-atom cell of framework F2 lie from +17.4 to +34.6 meV/atom once relaxed. The special quasirandom structure lies at +34.5. The mean over all arrangements is +26.7.
